# Work function: TlPPo3, polymorph S2

The slabs' levels are VASP's, in r²SCAN+rVV10.

The nominal charges in TlPPo3 are Tl +1, P +5 and Po -2.

## Set-up

The slabs are cut from polymorph S2, as DFT relaxed it. The slabs are those of the surface energies, with the same indices.

As it is calculated here, without spin or U, the crystal is a metal, so it has a work function and no band edges. That is the energy from the Fermi level to the vacuum just outside a face.

## The (001) face

The slab has 40 atoms in 1 repeat of the crystal, and as cut is 13.4 Å thick. No thicker one was run in DFT.

This is VASP's electrostatic energy of an electron, averaged over planes, on the slab's own zero. Each pair is a height above the slab's middle in Å and the energy in eV.

```
−13.39 3.789; −12.89 3.789; −12.39 3.789; −11.89 3.789; −11.39 3.789; −10.89 3.788; −10.39 3.788; −9.89 3.785; −9.39 3.777; −8.89 3.746; −8.39 3.626; −7.89 3.165; −7.39 1.411; −6.89 −2.433; −6.39 −5.347; −5.89 −5.034; −5.39 −2.192; −4.89 −0.012; −4.39 −0.759; −3.89 −3.731; −3.39 −5.739; −2.89 −4.626; −2.39 −1.412; −1.89 0.677; −1.39 −0.350; −0.89 −6.512; −0.39 −10.558; 0.11 −10.629; 0.61 −7.445; 1.11 −0.751; 1.61 0.978; 2.11 −0.399; 2.61 −3.238; 3.11 −5.242; 3.61 −4.324; 4.11 −0.885; 4.61 1.957; 5.11 1.529; 5.61 −3.020; 6.11 −8.347; 6.61 −9.095; 7.11 −4.617; 7.61 1.008; 8.11 3.546; 8.61 4.236; 9.11 4.413; 9.61 4.457; 10.11 4.468; 10.61 4.471; 11.11 4.472; 11.61 4.472; 12.11 4.472; 12.61 4.472; 13.11 4.472; 13.61 4.472
```

The vacuum level, read 1.5 Å from the cell's edge, is 3.789 eV below the slab and 4.472 above it. It changes by 0.000 eV over the next 0.7 Å inward.

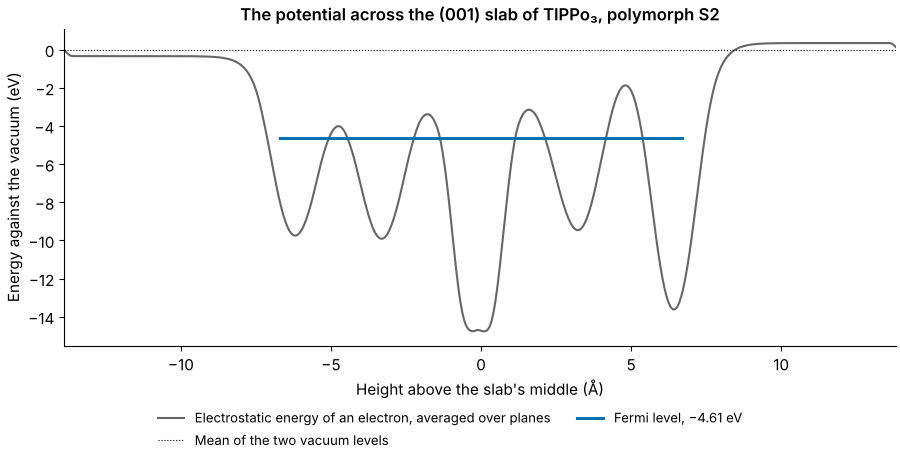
The potential across the (001) slab in r²SCAN+rVV10, with its Fermi level. The step at the cell's edge is the dipole correction.

At each point of the relaxation the driver returned the mean vacuum level and the Fermi level, in eV.

| Point | Vacuum | Fermi level | Difference |
| --- | --- | --- | --- |
| 1 | 4.141 | −0.471 | 4.612 |
| 2 | 4.130 | −0.478 | 4.608 |

```
 E-fermi :  -0.4784     XC(G=0):  -6.0667     alpha+bet : -4.3314
```

The slab's Fermi level is −0.478 eV, so its work function is 4.27 and 4.95 eV below and above.

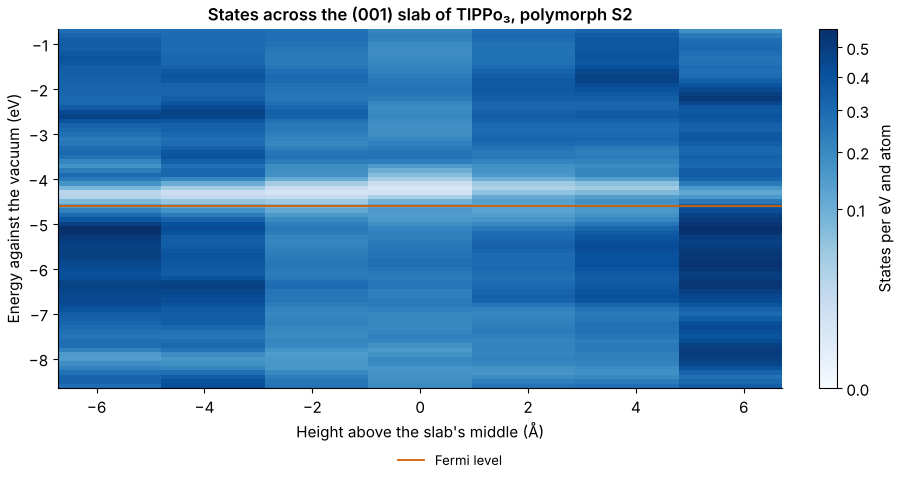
The density of states in slices across the (001) slab in r²SCAN+rVV10, counting only what lies within the atoms' spheres, with each atom shared between its two nearest slices. It comes from a 8×4×1 mesh with each level broadened by a Gaussian of 0.1 eV, so edges are blurred and a wide band can show false dips. The colour scale is stretched at its low end, so that faint states show.

## The (010) face

The slab has 40 atoms in 1 repeat of the crystal, and as cut is 12.7 Å thick. No thicker one was run in DFT.

This is VASP's electrostatic energy of an electron, averaged over planes, on the slab's own zero. Each pair is a height above the slab's middle in Å and the energy in eV.

```
−13.06 3.292; −12.56 3.292; −12.06 3.292; −11.56 3.292; −11.06 3.292; −10.56 3.292; −10.06 3.292; −9.56 3.291; −9.06 3.285; −8.56 3.263; −8.06 3.177; −7.56 2.847; −7.06 1.609; −6.56 −0.640; −6.06 −1.623; −5.56 −0.712; −5.06 0.732; −4.56 −1.356; −4.06 −4.697; −3.56 −6.947; −3.06 −10.200; −2.56 −7.502; −2.06 −1.941; −1.56 0.841; −1.06 −0.276; −0.56 −3.763; −0.06 −6.438; 0.44 −5.835; 0.94 −2.469; 1.44 0.608; 1.94 0.323; 2.44 −3.619; 2.94 −7.138; 3.44 −10.545; 3.94 −7.999; 4.44 −3.151; 4.94 −0.043; 5.44 0.074; 5.94 −0.468; 6.44 0.102; 6.94 1.750; 7.44 2.855; 7.94 3.144; 8.44 3.216; 8.94 3.233; 9.44 3.238; 9.94 3.239; 10.44 3.239; 10.94 3.239; 11.44 3.239; 11.94 3.239; 12.44 3.239; 12.94 3.239
```

The vacuum level, read 1.5 Å from the cell's edge, is 3.292 eV below the slab and 3.239 above it. It changes by 0.000 eV over the next 0.7 Å inward.

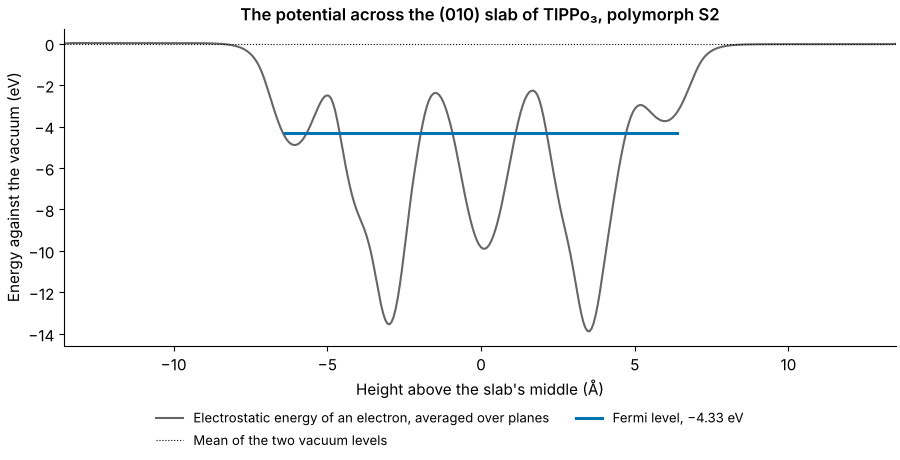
The potential across the (010) slab in r²SCAN+rVV10, with its Fermi level.

At each point of the relaxation the driver returned the mean vacuum level and the Fermi level, in eV.

| Point | Vacuum | Fermi level | Difference |
| --- | --- | --- | --- |
| 1 | 3.261 | −1.083 | 4.344 |
| 2 | 3.265 | −1.064 | 4.329 |

```
 E-fermi :  -1.0635     XC(G=0):  -5.1264     alpha+bet : -3.5873
```

The slab's Fermi level is −1.064 eV, so its work function is 4.36 and 4.30 eV below and above.

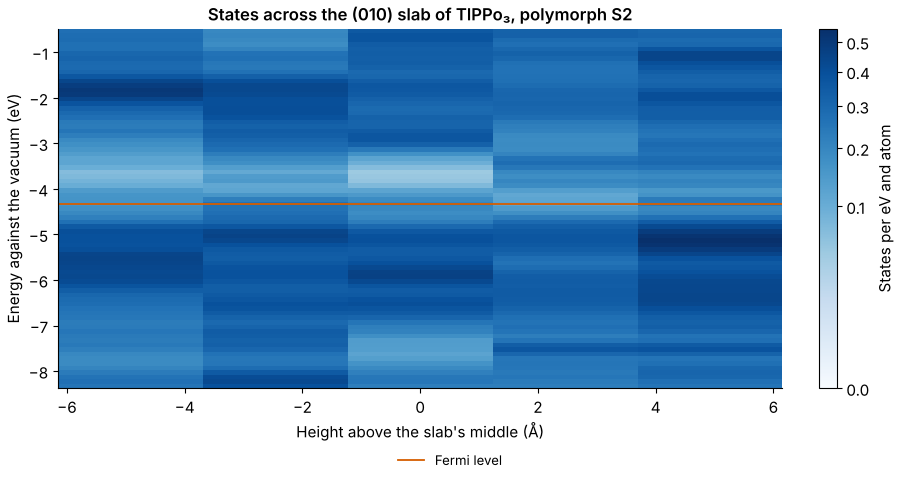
The density of states in slices across the (010) slab in r²SCAN+rVV10, counting only what lies within the atoms' spheres, with each atom shared between its two nearest slices. It comes from a 8×3×1 mesh with each level broadened by a Gaussian of 0.1 eV, so edges are blurred and a wide band can show false dips. The colour scale is stretched at its low end, so that faint states show.

## The (0 1 −1) face

The slab has 80 atoms in 2 repeats of the crystal, and as cut is 21.2 Å thick. No thicker one was run in DFT.

This is VASP's electrostatic energy of an electron, averaged over planes, on the slab's own zero. Each pair is a height above the slab's middle in Å and the energy in eV.

```
−17.30 4.027; −16.80 4.027; −16.30 4.027; −15.80 4.027; −15.30 4.027; −14.80 4.027; −14.30 4.026; −13.80 4.025; −13.30 4.020; −12.80 4.004; −12.30 3.942; −11.80 3.710; −11.30 2.874; −10.80 0.977; −10.30 −1.471; −9.80 −2.766; −9.30 −2.918; −8.80 −2.651; −8.30 −2.630; −7.80 −2.608; −7.30 −3.000; −6.80 −5.079; −6.30 −5.150; −5.80 −1.514; −5.30 −0.958; −4.80 −1.879; −4.30 −2.938; −3.80 −2.734; −3.30 −2.126; −2.80 −1.952; −2.30 −2.535; −1.80 −2.775; −1.30 −3.703; −0.80 −4.451; −0.30 −2.026; 0.20 −1.125; 0.70 −2.099; 1.20 −2.538; 1.70 −2.257; 2.20 −2.133; 2.70 −2.294; 3.20 −2.619; 3.70 −3.067; 4.20 −5.104; 4.70 −4.638; 5.20 −1.410; 5.70 −1.158; 6.20 −1.765; 6.70 −2.297; 7.20 −2.367; 7.70 −2.442; 8.20 −2.682; 8.70 −2.804; 9.20 −2.570; 9.70 −3.122; 10.20 −3.985; 10.70 −0.192; 11.20 3.031; 11.70 4.082; 12.20 4.343; 12.70 4.405; 13.20 4.420; 13.70 4.423; 14.20 4.424; 14.70 4.424; 15.20 4.424; 15.70 4.424; 16.20 4.424; 16.70 4.424; 17.20 4.424
```

The vacuum level, read 1.5 Å from the cell's edge, is 4.027 eV below the slab and 4.424 above it. It changes by 0.000 eV over the next 0.7 Å inward.

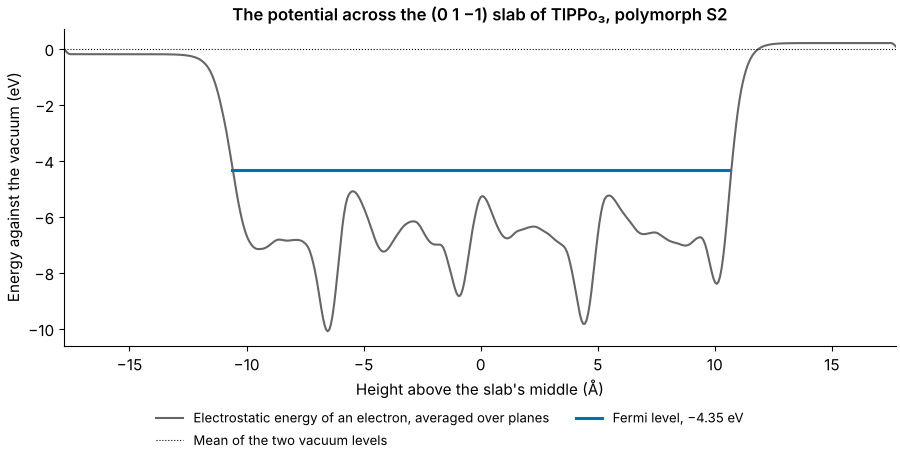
The potential across the (0 1 −1) slab in r²SCAN+rVV10, with its Fermi level. The step at the cell's edge is the dipole correction.

At each point of the relaxation the driver returned the mean vacuum level and the Fermi level, in eV.

| Point | Vacuum | Fermi level | Difference |
| --- | --- | --- | --- |
| 1 | 4.220 | −0.137 | 4.357 |
| 2 | 4.218 | −0.128 | 4.346 |
| 3 | 4.227 | −0.136 | 4.363 |
| 4 | 4.225 | −0.127 | 4.352 |
| 5 | 4.230 | −0.135 | 4.365 |
| 6 | 4.225 | −0.124 | 4.349 |

```
 E-fermi :  -0.1236     XC(G=0):  -6.3876     alpha+bet : -4.5832
```

The slab's Fermi level is −0.124 eV, so its work function is 4.15 and 4.55 eV below and above.

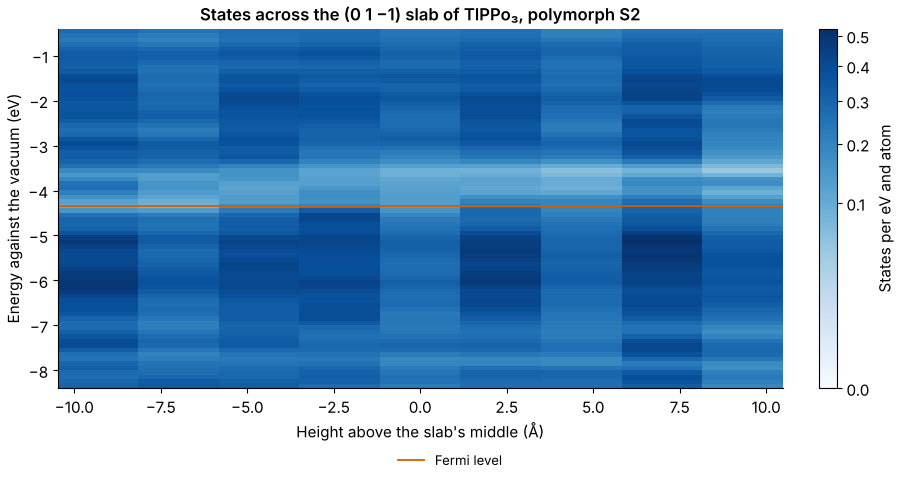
The density of states in slices across the (0 1 −1) slab in r²SCAN+rVV10, counting only what lies within the atoms' spheres, with each atom shared between its two nearest slices. It comes from a 5×2×1 mesh with each level broadened by a Gaussian of 0.1 eV, so edges are blurred and a wide band can show false dips. The colour scale is stretched at its low end, so that faint states show.

## Result and limits

In r²SCAN+rVV10 the work function is 4.27 and 4.95 eV on the two sides of (001), 4.36 and 4.30 eV on the two sides of (010) and 4.15 and 4.55 eV on the two sides of (0 1 −1). The faces are clean and in vacuum. Water, adsorbates or another termination add dipoles, which would move these levels. Spin–orbit coupling is left out.
